# The electronic properties of each polymorph of K2AgPb3AuO6

The nominal charges in K2AgPb3AuO6 are K +1, Ag +1, Pb +2, Au +3 and O -2. A search with a learned interatomic potential found its low states, of which a few were chosen to stand for the rest. The states were relaxed in DFT (VASP 6.6.1, r²SCAN+rVV10, PAW, a cutoff of 600 eV, no spin-orbit coupling and no U), keeping their symmetry. They were picked by the potential's energies, as the lowest states of the close polymorphs and of some unlike ones, with samples of the orderings, so some low states are left out. The relaxations used a coarser k-mesh than the final energies and bands. Spins started parallel, so other magnetic orders weren't tried here. A structure is given by its space group, its conventional cell in Å and degrees, and one atom of each site, with its Wyckoff position and fractional coordinates. Wave vectors and meshes refer to the primitive cell that was calculated, which isn't always the one printed. An atom's neighbours are those within 1.2 times the distance of its nearest, with each distance scaled by the two atoms' covalent radii, and any within the sum of those radii.

The polymorphs in DFT, with the static energy of the lowest state calculated for each, in meV per atom above the lowest of all and then against the competing mixture:
F3: 0.0, +58.4
F2: +14.0, +72.5
S30: +24.4, +82.8
S207: +30.9, +89.3
Of the potential's leading polymorphs, S41, S66 and S47 have no DFT result.
In static DFT K2AgPb3AuO6 lies 58.4 meV/atom above PbO, KPbO2, AgAu and K2Pb3O7, which are DFT's lowest mixture of the solids that the potential put in a mixture at any temperature. With the potential's free energies shifted by DFT, the lowest polymorph with DFT and its free energy above the products in meV per atom are F3 at +56.2 at 100 K, F3 at +50.5 at 300 K, F3 at +46.1 at 450 K, F3 at +41.6 at 600 K and F3 at +40.5 at 900 K. On that basis, at 100, 300, 450 and 600 K K2AgPb3AuO6 is unstable, and would split into AgAu, K2Pb3O7, KPbO2 and PbO; at 900 K it is unstable, and would split into AgAu, KPbO2, PbO and O2 gas.

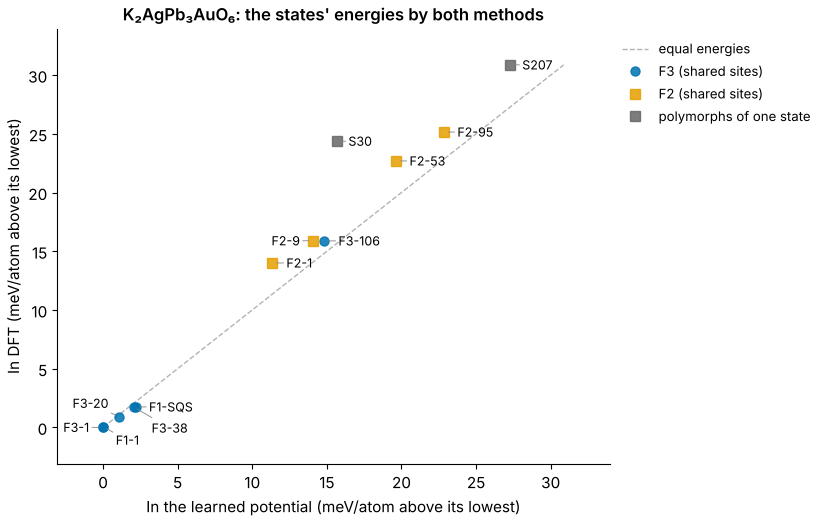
The static energies of the 12 states relaxed in r²SCAN+rVV10 against the learned potential's, by polymorph. DFT puts F3-1 lowest, and the potential's lowest of these, F1-1, 0.1 meV/atom above it. After a common shift the two differ by 2.5 meV/atom, as a root mean square.

## Each polymorph's properties

Each polymorph has its own properties, averaged over its own orderings and no others. An ordering's share is the potential's, for all the orderings that it stands for, times the Boltzmann factor of what DFT changes in the energy of its cell. Where one ordering's DFT energy is rough, its polymorph keeps the potential's shares, and DFT moves no weight. An error of 1 meV per atom in a large cell is several kT, so DFT's shares can fall on one ordering by chance, and the average under the potential's own shares follows in brackets. The spread is that over the orderings. The polymorphs' properties are for static structures, with no thermal expansion and no shift of the gap by vibrations.

Polymorph F3 at 100 K: F3-1 95%, F3-20 4.8%. That is 1.1 effective orderings, and DFT moved 2.7% of the weight.
volume: 18.18 Å³/atom, spread 0.00 (18.18)
r²SCAN+rVV10 gap: 1.759 eV, spread 0.006 (1.760)
r²SCAN+rVV10 direct gap: 1.855 eV, spread 0.004 (1.855)
gap in the hybrid: 3.024 eV, spread 0.006 (3.024)
mean inverse hole mass: 0.97 per electron mass, spread 0.00 (0.97)
mean inverse electron mass: 1.72 per electron mass, spread 0.02 (1.72)
framework's ε∞: 5.23

Polymorph F3 at 200 K: F3-1 57%, F3-20 38%, F3-38 4.8%. That is 2.1 effective orderings, and DFT moved 11% of the weight.
volume: 18.17 Å³/atom, spread 0.01 (18.17)
r²SCAN+rVV10 gap: 1.749 eV, spread 0.014 (1.752)
r²SCAN+rVV10 direct gap: 1.848 eV, spread 0.009 (1.850)
gap in the hybrid: 3.012 eV, spread 0.015 (3.016)
mean inverse hole mass: 0.97 per electron mass, spread 0.00 (0.97)
mean inverse electron mass: 1.69 per electron mass, spread 0.04 (1.70)
framework's ε∞: 5.23

Polymorph F3 at 300 K: F3-20 52%, F3-1 33%, F3-38 15%. That is 2.5 effective orderings, and DFT moved 7.9% of the weight.
volume: 18.17 Å³/atom, spread 0.01 (18.17)
r²SCAN+rVV10 gap: 1.741 eV, spread 0.014 (1.744)
r²SCAN+rVV10 direct gap: 1.843 eV, spread 0.009 (1.845)
gap in the hybrid: 3.005 eV, spread 0.014 (3.007)
mean inverse hole mass: 0.97 per electron mass, spread 0.00 (0.97)
mean inverse electron mass: 1.66 per electron mass, spread 0.04 (1.67)
framework's ε∞: 5.23

Polymorph F3 at 450 K: F3-20 54%, F3-38 27%, F3-1 19%. That is 2.5 effective orderings, and DFT moved 4.7% of the weight.
volume: 18.17 Å³/atom, spread 0.01 (18.17)
r²SCAN+rVV10 gap: 1.736 eV, spread 0.012 (1.738)
r²SCAN+rVV10 direct gap: 1.840 eV, spread 0.008 (1.841)
gap in the hybrid: 3.000 eV, spread 0.012 (3.002)
mean inverse hole mass: 0.98 per electron mass, spread 0.01 (0.97)
mean inverse electron mass: 1.65 per electron mass, spread 0.04 (1.65)
framework's ε∞: 5.23

Polymorph F3 at 600 K: F3-20 51%, F3-38 35%, F3-1 14%. That is 2.5 effective orderings, and DFT moved 4.0% of the weight.
volume: 18.16 Å³/atom, spread 0.01 (18.17)
r²SCAN+rVV10 gap: 1.734 eV, spread 0.011 (1.735)
r²SCAN+rVV10 direct gap: 1.839 eV, spread 0.007 (1.840)
gap in the hybrid: 2.998 eV, spread 0.011 (2.999)
mean inverse hole mass: 0.98 per electron mass, spread 0.01 (0.98)
mean inverse electron mass: 1.64 per electron mass, spread 0.04 (1.64)
framework's ε∞: 5.23

Polymorph F3 at 750 K: F3-20 49%, F3-38 40%, F3-1 11%. That is 2.4 effective orderings, and DFT moved 3.3% of the weight.
volume: 18.16 Å³/atom, spread 0.01 (18.16)
r²SCAN+rVV10 gap: 1.733 eV, spread 0.011 (1.734)
r²SCAN+rVV10 direct gap: 1.838 eV, spread 0.006 (1.839)
gap in the hybrid: 2.997 eV, spread 0.010 (2.998)
mean inverse hole mass: 0.98 per electron mass, spread 0.01 (0.98)
mean inverse electron mass: 1.64 per electron mass, spread 0.04 (1.64)
framework's ε∞: 5.23

Polymorph F3 at 900 K: F3-20 47%, F3-38 43%, F3-1 9.4%. That is 2.4 effective orderings, and DFT moved 2.9% of the weight.
volume: 18.16 Å³/atom, spread 0.01 (18.16)
r²SCAN+rVV10 gap: 1.732 eV, spread 0.010 (1.733)
r²SCAN+rVV10 direct gap: 1.838 eV, spread 0.007 (1.839)
gap in the hybrid: 2.997 eV, spread 0.010 (2.997)
mean inverse hole mass: 0.98 per electron mass, spread 0.01 (0.98)
mean inverse electron mass: 1.63 per electron mass, spread 0.05 (1.63)
framework's ε∞: 5.23

Polymorph F3 at 1050 K: F3-20 46%, F3-38 45%, F3-1 8.3%. That is 2.4 effective orderings, and DFT moved 2.7% of the weight.
volume: 18.16 Å³/atom, spread 0.01 (18.16)
r²SCAN+rVV10 gap: 1.732 eV, spread 0.010 (1.733)
r²SCAN+rVV10 direct gap: 1.838 eV, spread 0.008 (1.839)
gap in the hybrid: 2.997 eV, spread 0.010 (2.997)
mean inverse hole mass: 0.98 per electron mass, spread 0.02 (0.97)
mean inverse electron mass: 1.63 per electron mass, spread 0.07 (1.62)
framework's ε∞: 5.23

Polymorph F3 at 1200 K: F3-38 47%, F3-20 44%, F3-1 7.5%, F3-106 1.8%. That is 2.4 effective orderings, and DFT moved 2.8% of the weight.
volume: 18.17 Å³/atom, spread 0.02 (18.17)
r²SCAN+rVV10 gap: 1.732 eV, spread 0.011 (1.733)
r²SCAN+rVV10 direct gap: 1.839 eV, spread 0.012 (1.840)
gap in the hybrid: 2.997 eV, spread 0.010 (2.998)
mean inverse hole mass: 0.97 per electron mass, spread 0.03 (0.97)
mean inverse electron mass: 1.62 per electron mass, spread 0.11 (1.61)
framework's ε∞: 5.23

Polymorph F3 at 1500 K: F3-38 46%, F3-20 40%, F3-106 7.9%, F3-1 6.2%. That is 2.6 effective orderings, and DFT moved 4.8% of the weight.
volume: 18.17 Å³/atom, spread 0.04 (18.18)
r²SCAN+rVV10 gap: 1.734 eV, spread 0.013 (1.735)
r²SCAN+rVV10 direct gap: 1.844 eV, spread 0.022 (1.847)
gap in the hybrid: 2.999 eV, spread 0.013 (3.001)
mean inverse hole mass: 0.96 per electron mass, spread 0.05 (0.95)
mean inverse electron mass: 1.57 per electron mass, spread 0.21 (1.53)
framework's ε∞: 5.23

Polymorph F3 at 1800 K: F3-38 42%, F3-20 33%, F3-106 20%, F3-1 5.0%. That is 3.1 effective orderings, and DFT moved 7.8% of the weight.
volume: 18.19 Å³/atom, spread 0.05 (18.20)
r²SCAN+rVV10 gap: 1.738 eV, spread 0.016 (1.740)
r²SCAN+rVV10 direct gap: 1.853 eV, spread 0.032 (1.859)
gap in the hybrid: 3.003 eV, spread 0.018 (3.006)
mean inverse hole mass: 0.94 per electron mass, spread 0.08 (0.92)
mean inverse electron mass: 1.47 per electron mass, spread 0.31 (1.41)
framework's ε∞: 5.23

Polymorph F2 at 100 K: F2-1 99%, F2-9 1.1%. That is 1.0 effective orderings, and DFT moved 1.1% of the weight.
volume: 18.81 Å³/atom, spread 0.00 (18.81)
r²SCAN+rVV10 gap: 1.764 eV, spread 0.016 (1.763)
r²SCAN+rVV10 direct gap: 1.847 eV, spread 0.009 (1.846)
gap in the hybrid: 3.067 eV, spread 0.013 (3.066)
mean inverse hole mass: 0.73 per electron mass, spread 0.04 (0.74)
mean inverse electron mass: 1.46 per electron mass, spread 0.07 (1.47)

Polymorph F2 at 200 K: F2-1 69%, F2-9 31%. That is 1.7 effective orderings, and DFT moved 27% of the weight.
volume: 18.80 Å³/atom, spread 0.00 (18.81)
r²SCAN+rVV10 gap: 1.810 eV, spread 0.071 (1.768)
r²SCAN+rVV10 direct gap: 1.873 eV, spread 0.041 (1.849)
gap in the hybrid: 3.103 eV, spread 0.055 (3.070)
mean inverse hole mass: 0.63 per electron mass, spread 0.17 (0.72)
mean inverse electron mass: 1.26 per electron mass, spread 0.32 (1.44)

Polymorph F2 at 300 K: F2-9 64%, F2-1 36%. That is 1.9 effective orderings, and DFT moved 38% of the weight.
volume: 18.80 Å³/atom, spread 0.00 (18.80)
r²SCAN+rVV10 gap: 1.861 eV, spread 0.074 (1.802)
r²SCAN+rVV10 direct gap: 1.902 eV, spread 0.042 (1.868)
gap in the hybrid: 3.143 eV, spread 0.058 (3.097)
mean inverse hole mass: 0.51 per electron mass, spread 0.17 (0.64)
mean inverse electron mass: 1.03 per electron mass, spread 0.33 (1.29)

Polymorph F2 at 450 K: F2-9 83%, F2-1 16%. That is 1.4 effective orderings, and DFT moved 21% of the weight.
volume: 18.80 Å³/atom, spread 0.00 (18.80)
r²SCAN+rVV10 gap: 1.891 eV, spread 0.057 (1.860)
r²SCAN+rVV10 direct gap: 1.919 eV, spread 0.033 (1.901)
gap in the hybrid: 3.166 eV, spread 0.044 (3.142)
mean inverse hole mass: 0.43 per electron mass, spread 0.13 (0.51)
mean inverse electron mass: 0.90 per electron mass, spread 0.25 (1.03)

Polymorph F2 at 600 K: F2-9 88%, F2-1 10%, F2-53 2.0%. That is 1.3 effective orderings, and DFT moved 13% of the weight.
volume: 18.80 Å³/atom, spread 0.01 (18.80)
r²SCAN+rVV10 gap: 1.900 eV, spread 0.046 (1.885)
r²SCAN+rVV10 direct gap: 1.923 eV, spread 0.028 (1.914)
gap in the hybrid: 3.173 eV, spread 0.037 (3.161)
mean inverse hole mass: 0.41 per electron mass, spread 0.11 (0.45)
mean inverse electron mass: 0.84 per electron mass, spread 0.21 (0.90)

Polymorph F2 at 750 K: F2-9 85%, F2-1 6.3%, F2-53 5.5%, F2-95 3.6%. That is 1.4 effective orderings, and DFT moved 12% of the weight.
volume: 18.79 Å³/atom, spread 0.02 (18.79)
r²SCAN+rVV10 gap: 1.900 eV, spread 0.045 (1.890)
r²SCAN+rVV10 direct gap: 1.921 eV, spread 0.034 (1.913)
gap in the hybrid: 3.172 eV, spread 0.041 (3.164)
mean inverse hole mass: 0.41 per electron mass, spread 0.10 (0.44)
mean inverse electron mass: 0.80 per electron mass, spread 0.21 (0.80)

Polymorph F2 at 900 K: F2-9 75%, F2-95 11%, F2-53 10%, F2-1 4.3%. That is 1.7 effective orderings, and DFT moved 12% of the weight.
volume: 18.78 Å³/atom, spread 0.03 (18.78)
r²SCAN+rVV10 gap: 1.891 eV, spread 0.052 (1.884)
r²SCAN+rVV10 direct gap: 1.910 eV, spread 0.046 (1.902)
gap in the hybrid: 3.162 eV, spread 0.055 (3.156)
mean inverse hole mass: 0.43 per electron mass, spread 0.11 (0.45)
mean inverse electron mass: 0.73 per electron mass, spread 0.23 (0.72)

Polymorph F2 at 1050 K: F2-9 62%, F2-95 21%, F2-53 14%, F2-1 2.9%. That is 2.2 effective orderings, and DFT moved 11% of the weight.
volume: 18.77 Å³/atom, spread 0.04 (18.77)
r²SCAN+rVV10 gap: 1.877 eV, spread 0.061 (1.871)
r²SCAN+rVV10 direct gap: 1.894 eV, spread 0.058 (1.888)
gap in the hybrid: 3.145 eV, spread 0.069 (3.141)
mean inverse hole mass: 0.46 per electron mass, spread 0.13 (0.48)
mean inverse electron mass: 0.66 per electron mass, spread 0.26 (0.63)

Polymorph F2 at 1200 K: F2-9 49%, F2-95 33%, F2-53 16%, F2-1 2.0%. That is 2.7 effective orderings, and DFT moved 8.9% of the weight.
volume: 18.76 Å³/atom, spread 0.04 (18.76)
r²SCAN+rVV10 gap: 1.860 eV, spread 0.067 (1.857)
r²SCAN+rVV10 direct gap: 1.877 eV, spread 0.064 (1.872)
gap in the hybrid: 3.126 eV, spread 0.077 (3.124)
mean inverse hole mass: 0.50 per electron mass, spread 0.14 (0.51)
mean inverse electron mass: 0.58 per electron mass, spread 0.27 (0.56)

Polymorph F2 at 1500 K: F2-95 53%, F2-9 29%, F2-53 17%. That is 2.5 effective orderings, and DFT moved 5.7% of the weight.
volume: 18.74 Å³/atom, spread 0.04 (18.74)
r²SCAN+rVV10 gap: 1.833 eV, spread 0.068 (1.832)
r²SCAN+rVV10 direct gap: 1.849 eV, spread 0.064 (1.847)
gap in the hybrid: 3.094 eV, spread 0.081 (3.094)
mean inverse hole mass: 0.55 per electron mass, spread 0.14 (0.56)
mean inverse electron mass: 0.46 per electron mass, spread 0.25 (0.45)

Polymorph F2 at 1800 K: F2-95 67%, F2-9 18%, F2-53 15%. That is 2.0 effective orderings, and DFT moved 4.0% of the weight.
volume: 18.73 Å³/atom, spread 0.04 (18.73)
r²SCAN+rVV10 gap: 1.814 eV, spread 0.063 (1.815)
r²SCAN+rVV10 direct gap: 1.831 eV, spread 0.058 (1.831)
gap in the hybrid: 3.073 eV, spread 0.076 (3.074)
mean inverse hole mass: 0.59 per electron mass, spread 0.12 (0.59)
mean inverse electron mass: 0.39 per electron mass, spread 0.22 (0.39)

Polymorph S30, which is taken as one ordered structure:
volume: 18.07 Å³/atom
r²SCAN+rVV10 gap: 1.541 eV
r²SCAN+rVV10 direct gap: 1.687 eV
gap in the hybrid: 2.747 eV
mean inverse hole mass: 0.42 per electron mass
mean inverse electron mass: 1.08 per electron mass

Polymorph S207, which is taken as one ordered structure:
volume: 18.91 Å³/atom
r²SCAN+rVV10 gap: 1.759 eV
r²SCAN+rVV10 direct gap: 1.885 eV
gap in the hybrid: 2.969 eV
mean inverse hole mass: 0.47 per electron mass
mean inverse electron mass: 0.52 per electron mass

The average r²SCAN+rVV10 gap of polymorph F3 at 300 K, as each ordering's share times its value:
F3-20: 0.5222 × 1.734 = 0.9054
F3-1: 0.3274 × 1.760 = 0.5764
F3-38: 0.1504 × 1.724 = 0.2593
The sum is 1.7412 over shares of 1.0000, which gives 1.741 eV.

The average r²SCAN+rVV10 gap of polymorph F3 at 900 K, as each ordering's share times its value:
F3-20: 0.4727 × 1.734 = 0.8196
F3-38: 0.4323 × 1.724 = 0.7454
F3-1: 0.0935 × 1.760 = 0.1647
F3-106: 0.0015 × 1.765 = 0.0027
The sum is 1.7323 over shares of 1.0000, which gives 1.732 eV.

The average r²SCAN+rVV10 gap of polymorph F2 at 300 K, as each ordering's share times its value:
F2-9: 0.6395 × 1.917 = 1.2256
F2-1: 0.3604 × 1.763 = 0.6353
The sum is 1.8609 over shares of 0.9999, which gives 1.861 eV.

The average r²SCAN+rVV10 gap of polymorph F2 at 900 K, as each ordering's share times its value:
F2-9: 0.7495 × 1.917 = 1.4364
F2-95: 0.1072 × 1.771 = 0.1899
F2-53: 0.1004 × 1.887 = 0.1895
F2-1: 0.0429 × 1.763 = 0.0757
The sum is 1.8915 over shares of 1.0000, which gives 1.891 eV.

The mean density of states of polymorph F3 at 300 K, per eV and atom, every 0.2 eV from -8 eV, with each ordering's valence top or Fermi level at 0:
0.35 0.67 0.44 0.06 0.24 0.36 0.14 0.01 0.00 0.00 0.01 0.10 0.21 0.23 0.19 0.32 0.61 0.68 0.54 0.52 0.75 0.75 0.86 0.92 0.96 1.16 1.17 1.42 1.12 1.00 0.90 1.01 0.99 0.69 0.70 0.63 0.63 0.66 0.53 0.41 0.10 0.00 0.00 0.00 0.00 0.00 0.00 0.00 0.00 0.02 0.21 0.42 0.33 0.24 0.18 0.14 0.14 0.35 0.35 0.29 0.36 0.36 0.27 0.22 0.30 0.37 0.28 0.31 0.43 0.40 0.36 0.33 0.40 0.41 0.36 0.43 0.36 0.36 0.41 0.45 0.39

The mean density of states of polymorph F3 at 900 K, per eV and atom, every 0.2 eV from -8 eV, with each ordering's valence top or Fermi level at 0:
0.36 0.67 0.43 0.07 0.25 0.36 0.13 0.01 0.00 0.00 0.02 0.10 0.21 0.23 0.20 0.32 0.62 0.65 0.55 0.54 0.73 0.76 0.86 0.92 0.97 1.17 1.17 1.39 1.12 1.00 0.90 1.02 0.98 0.70 0.69 0.63 0.63 0.65 0.54 0.39 0.10 0.00 0.00 0.00 0.00 0.00 0.00 0.00 0.00 0.02 0.22 0.42 0.32 0.24 0.18 0.14 0.15 0.34 0.35 0.29 0.37 0.36 0.27 0.22 0.30 0.38 0.28 0.31 0.43 0.40 0.36 0.33 0.40 0.42 0.36 0.42 0.36 0.36 0.40 0.45

The mean density of states of polymorph F2 at 300 K, per eV and atom, every 0.2 eV from -8 eV, with each ordering's valence top or Fermi level at 0:
0.37 0.68 0.40 0.08 0.27 0.33 0.13 0.01 0.00 0.00 0.03 0.11 0.22 0.19 0.18 0.35 0.51 0.59 0.59 0.53 0.69 0.71 0.79 0.97 1.01 1.11 1.14 1.41 1.25 0.99 0.97 1.00 0.83 0.67 0.75 0.67 0.65 0.66 0.58 0.40 0.17 0.01 0.00 0.00 0.00 0.00 0.00 0.00 0.00 0.03 0.25 0.41 0.30 0.29 0.16 0.13 0.21 0.25 0.28 0.35 0.40 0.41 0.29 0.28 0.29 0.34 0.33 0.28 0.38 0.38 0.28 0.38 0.40 0.46 0.50 0.46 0.43 0.35 0.34 0.49 0.49 0.40

The mean density of states of polymorph F2 at 900 K, per eV and atom, every 0.2 eV from -8 eV, with each ordering's valence top or Fermi level at 0:
0.33 0.62 0.45 0.11 0.24 0.33 0.16 0.01 0.00 0.00 0.01 0.10 0.20 0.22 0.20 0.32 0.51 0.58 0.58 0.56 0.66 0.72 0.78 0.94 0.99 1.14 1.17 1.31 1.28 1.04 1.00 0.97 0.81 0.65 0.76 0.69 0.69 0.70 0.60 0.38 0.19 0.01 0.00 0.00 0.00 0.00 0.00 0.00 0.00 0.05 0.25 0.38 0.29 0.28 0.18 0.13 0.20 0.25 0.28 0.33 0.40 0.42 0.31 0.28 0.30 0.33 0.34 0.29 0.36 0.37 0.30 0.37 0.39 0.45 0.50 0.44 0.39 0.36 0.36 0.47 0.48

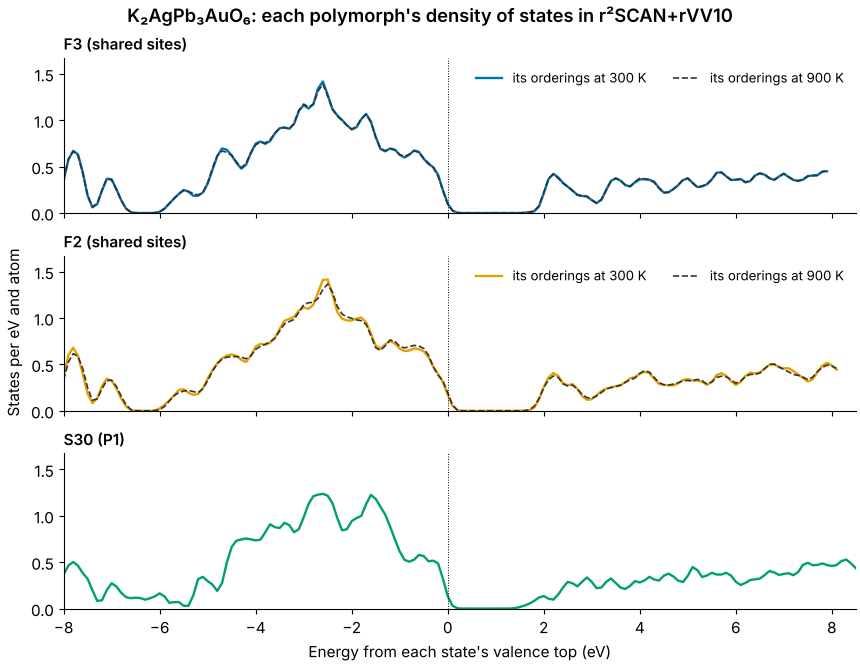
The density of states of F3, F2 and S30, the lowest 3 polymorphs in the potential at 300 K that have DFT. F3 and F2 are each averaged over its own static orderings, as weighted at 300 and 900 K. Each state's valence top is put at 0, and each is smeared by 0.1 eV.
